# Photoelasticity: KGdAl8O14, polymorph F1

The nominal charges in KGdAl8O14 are K +1, Gd +3, Al +3 and O -2.

The state of this polymorph that was run is F1-1.

The modes are from r²SCAN+rVV10 with a Hubbard U of 3.2 eV on Gd, and the response to a field from HSE06, in our DFT code. The log of the vibrations tells of the spins and the U.

A strain changes the refractive indices. The photoelastic tensor p is the slope of the inverse of ε∞ against the strain.

The relaxed cell was strained in each of the six ways, in both senses, with the atoms held at their fractional places. The stress in GPa, positive in tension, and the forces in eV/Å are from r²SCAN+rVV10 with a Hubbard U of 3.2 eV on Gd on a mesh of 6×3×2 k-points. ε∞ is from HSE06 on a mesh of 3×2×1. Shears are engineering strains, and tensors are listed as xx, yy, zz, yz, xz and xy. Our DFT code returned:

```
strain xx +1%
stress 3.6664 0.8175 1.0295 0.0000 0.0080 0.0000
ε∞ 2.882615 2.952419 2.882435 0.000000 0.005420 0.000000
O1 0.02270 0.00000 0.02139
O2 -0.02270 0.00000 -0.02139
O3 0.02705 -0.02200 0.03793
O4 0.15568 0.02912 -0.00325
O5 0.01801 -0.05204 0.02173
O6 -0.01801 -0.05204 -0.02173
O7 -0.15568 0.02912 0.00325
O8 -0.02705 -0.02200 -0.03793
O9 -0.02705 0.02200 -0.03793
O10 -0.15568 -0.02912 0.00325
O11 -0.01801 0.05204 -0.02173
O12 0.01801 0.05204 0.02173
O13 0.15568 -0.02912 -0.00325
O14 0.02705 0.02200 0.03793
O15 0.02695 0.00000 0.02748
O16 -0.02695 0.00000 -0.02748
O17 -0.01669 -0.02934 0.02738
O18 0.15020 0.02678 0.01238
O19 -0.04646 -0.00957 0.02118
O20 0.04646 -0.00957 -0.02118
O21 -0.15020 0.02678 -0.01238
O22 0.01669 -0.02934 -0.02738
O23 0.01669 0.02934 -0.02738
O24 -0.15020 -0.02678 -0.01238
O25 0.04646 0.00957 -0.02118
O26 -0.04646 0.00957 0.02118
O27 0.15020 -0.02678 0.01238
O28 -0.01669 0.02934 0.02738
Al1 0.15662 -0.09933 -0.03193
Al2 -0.15662 -0.09933 0.03193
Al3 -0.15662 0.09933 0.03193
Al4 0.15662 0.09933 -0.03193
Al5 -0.00875 0.00617 0.02369
Al6 0.00875 0.00617 -0.02369
Al7 0.00875 -0.00617 -0.02369
Al8 -0.00875 -0.00617 0.02369
Al9 0.13922 -0.03955 -0.03885
Al10 -0.13922 -0.03955 0.03885
Al11 -0.13922 0.03955 0.03885
Al12 0.13922 0.03955 -0.03885
Al13 0.02828 0.01721 0.02566
Al14 -0.02828 0.01721 -0.02566
Al15 -0.02828 -0.01721 -0.02566
Al16 0.02828 -0.01721 0.02566
K1 0.00764 0.00000 0.02768
K2 -0.00764 0.00000 -0.02768
Gd1 0.01307 0.00000 0.04449
Gd2 -0.01307 0.00000 -0.04449

strain xx -1%
stress -3.9114 -0.8732 -1.0911 0.0000 -0.0057 0.0000
ε∞ 2.860827 2.958019 2.883986 0.000000 0.005855 0.000000
O1 -0.02333 0.00000 -0.01679
O2 0.02333 0.00000 0.01679
O3 -0.02082 0.02480 -0.03808
O4 -0.18043 -0.03960 0.00414
O5 -0.02874 0.05786 -0.02266
O6 0.02874 0.05786 0.02266
O7 0.18043 -0.03960 -0.00414
O8 0.02082 0.02480 0.03808
O9 0.02082 -0.02480 0.03808
O10 0.18043 0.03960 -0.00414
O11 0.02874 -0.05786 0.02266
O12 -0.02874 -0.05786 -0.02266
O13 -0.18043 0.03960 0.00414
O14 -0.02082 -0.02480 -0.03808
O15 -0.02552 0.00000 -0.02278
O16 0.02552 0.00000 0.02278
O17 0.02364 0.03266 -0.02984
O18 -0.17498 -0.03424 -0.01336
O19 0.04087 0.01282 -0.01942
O20 -0.04087 0.01282 0.01942
O21 0.17498 -0.03424 0.01336
O22 -0.02364 0.03266 0.02984
O23 -0.02364 -0.03266 0.02984
O24 0.17498 0.03424 0.01336
O25 -0.04087 -0.01282 0.01942
O26 0.04087 -0.01282 -0.01942
O27 -0.17498 0.03424 -0.01336
O28 0.02364 -0.03266 -0.02984
Al1 -0.18197 0.10951 0.03401
Al2 0.18197 0.10951 -0.03401
Al3 0.18197 -0.10951 -0.03401
Al4 -0.18197 -0.10951 0.03401
Al5 0.00870 -0.00634 -0.02614
Al6 -0.00870 -0.00634 0.02614
Al7 -0.00870 0.00634 0.02614
Al8 0.00870 0.00634 -0.02614
Al9 -0.16533 0.04550 0.04121
Al10 0.16533 0.04550 -0.04121
Al11 0.16533 -0.04550 -0.04121
Al12 -0.16533 -0.04550 0.04121
Al13 -0.03492 -0.01906 -0.03052
Al14 0.03492 -0.01906 0.03052
Al15 0.03492 0.01906 0.03052
Al16 -0.03492 0.01906 -0.03052
K1 -0.00824 0.00000 -0.03014
K2 0.00824 0.00000 0.03014
Gd1 -0.01468 0.00000 -0.05193
Gd2 0.01468 0.00000 0.05193

strain yy +1%
stress 0.8154 3.6809 0.8400 0.0000 0.0035 0.0000
ε∞ 2.869149 2.962474 2.880693 0.000000 0.005672 0.000000
O1 -0.03885 0.00000 -0.02581
O2 0.03885 0.00000 0.02581
O3 -0.01364 -0.11846 -0.01705
O4 -0.01956 -0.09985 -0.01035
O5 0.01910 -0.10362 -0.02088
O6 -0.01910 -0.10362 0.02088
O7 0.01956 -0.09985 0.01035
O8 0.01364 -0.11846 0.01705
O9 0.01364 0.11846 0.01705
O10 0.01956 0.09985 0.01035
O11 -0.01910 0.10362 0.02088
O12 0.01910 0.10362 -0.02088
O13 -0.01956 0.09985 -0.01035
O14 -0.01364 0.11846 -0.01705
O15 0.00411 0.00000 0.03650
O16 -0.00411 0.00000 -0.03650
O17 0.02374 -0.08812 0.00162
O18 0.01231 -0.10161 -0.00632
O19 -0.00843 -0.08714 0.02037
O20 0.00843 -0.08714 -0.02037
O21 -0.01231 -0.10161 0.00632
O22 -0.02374 -0.08812 -0.00162
O23 -0.02374 0.08812 -0.00162
O24 -0.01231 0.10161 0.00632
O25 0.00843 0.08714 -0.02037
O26 -0.00843 0.08714 0.02037
O27 0.01231 0.10161 -0.00632
O28 0.02374 0.08812 0.00162
Al1 0.02192 0.13853 0.04591
Al2 -0.02192 0.13853 -0.04591
Al3 -0.02192 -0.13853 -0.04591
Al4 0.02192 -0.13853 0.04591
Al5 -0.00031 -0.01731 -0.00459
Al6 0.00031 -0.01731 0.00459
Al7 0.00031 0.01731 0.00459
Al8 -0.00031 0.01731 -0.00459
Al9 -0.01913 0.14802 -0.02929
Al10 0.01913 0.14802 0.02929
Al11 0.01913 -0.14802 0.02929
Al12 -0.01913 -0.14802 -0.02929
Al13 -0.00224 -0.04138 0.00995
Al14 0.00224 -0.04138 -0.00995
Al15 0.00224 0.04138 -0.00995
Al16 -0.00224 0.04138 0.00995
K1 0.00567 0.00000 0.00263
K2 -0.00567 0.00000 -0.00263
Gd1 0.00069 0.00000 -0.03499
Gd2 -0.00069 0.00000 0.03499

strain yy -1%
stress -0.8751 -3.9243 -0.8903 0.0000 -0.0026 0.0000
ε∞ 2.874009 2.948259 2.885831 0.000000 0.005603 0.000000
O1 0.04303 0.00000 0.04154
O2 -0.04303 0.00000 -0.04154
O3 0.01512 0.12163 0.01898
O4 0.02025 0.09998 0.01026
O5 -0.01894 0.10633 0.02237
O6 0.01894 0.10633 -0.02237
O7 -0.02025 0.09998 -0.01026
O8 -0.01512 0.12163 -0.01898
O9 -0.01512 -0.12163 -0.01898
O10 -0.02025 -0.09998 -0.01026
O11 0.01894 -0.10633 -0.02237
O12 -0.01894 -0.10633 0.02237
O13 0.02025 -0.09998 0.01026
O14 0.01512 -0.12163 0.01898
O15 -0.00589 0.00000 -0.04312
O16 0.00589 0.00000 0.04312
O17 -0.02267 0.08888 -0.00334
O18 -0.01024 0.10378 0.00425
O19 0.01022 0.08834 -0.01703
O20 -0.01022 0.08834 0.01703
O21 0.01024 0.10378 -0.00425
O22 0.02267 0.08888 0.00334
O23 0.02267 -0.08888 0.00334
O24 0.01024 -0.10378 -0.00425
O25 -0.01022 -0.08834 0.01703
O26 0.01022 -0.08834 -0.01703
O27 -0.01024 -0.10378 0.00425
O28 -0.02267 -0.08888 -0.00334
Al1 -0.02493 -0.16526 -0.05105
Al2 0.02493 -0.16526 0.05105
Al3 0.02493 0.16526 0.05105
Al4 -0.02493 0.16526 -0.05105
Al5 0.00067 0.01976 0.00526
Al6 -0.00067 0.01976 -0.00526
Al7 -0.00067 -0.01976 -0.00526
Al8 0.00067 -0.01976 0.00526
Al9 0.02197 -0.17723 0.03428
Al10 -0.02197 -0.17723 -0.03428
Al11 -0.02197 0.17723 -0.03428
Al12 0.02197 0.17723 0.03428
Al13 0.00178 0.04756 -0.01246
Al14 -0.00178 0.04756 0.01246
Al15 -0.00178 -0.04756 0.01246
Al16 0.00178 -0.04756 -0.01246
K1 -0.00609 0.00000 -0.00346
K2 0.00609 0.00000 0.00346
Gd1 0.00046 0.00000 0.03253
Gd2 -0.00046 0.00000 -0.03253

strain zz +1%
stress 1.0311 0.8370 3.7772 0.0000 0.0029 0.0000
ε∞ 2.871716 2.953593 2.895272 0.000000 0.005980 0.000000
O1 -0.03310 0.00000 0.05537
O2 0.03310 0.00000 -0.05537
O3 0.06695 -0.00859 0.09853
O4 -0.02619 -0.07345 -0.01021
O5 -0.06878 0.03187 0.12359
O6 0.06878 0.03187 -0.12359
O7 0.02619 -0.07345 0.01021
O8 -0.06695 -0.00859 -0.09853
O9 -0.06695 0.00859 -0.09853
O10 0.02619 0.07345 0.01021
O11 0.06878 -0.03187 -0.12359
O12 -0.06878 -0.03187 0.12359
O13 -0.02619 0.07345 -0.01021
O14 0.06695 0.00859 0.09853
O15 -0.03473 0.00000 -0.01610
O16 0.03473 0.00000 0.01610
O17 0.04701 0.02150 0.08925
O18 -0.01004 -0.03093 0.02285
O19 -0.05547 -0.00157 0.05566
O20 0.05547 -0.00157 -0.05566
O21 0.01004 -0.03093 -0.02285
O22 -0.04701 0.02150 -0.08925
O23 -0.04701 -0.02150 -0.08925
O24 0.01004 0.03093 -0.02285
O25 0.05547 0.00157 -0.05566
O26 -0.05547 0.00157 0.05566
O27 -0.01004 0.03093 0.02285
O28 0.04701 -0.02150 0.08925
Al1 -0.14253 -0.02961 0.00803
Al2 0.14253 -0.02961 -0.00803
Al3 0.14253 0.02961 -0.00803
Al4 -0.14253 0.02961 0.00803
Al5 -0.00106 0.00492 -0.05928
Al6 0.00106 0.00492 0.05928
Al7 0.00106 -0.00492 0.05928
Al8 -0.00106 -0.00492 -0.05928
Al9 -0.14934 -0.08123 0.06083
Al10 0.14934 -0.08123 -0.06083
Al11 0.14934 0.08123 -0.06083
Al12 -0.14934 0.08123 0.06083
Al13 -0.01549 0.02639 0.00325
Al14 0.01549 0.02639 -0.00325
Al15 0.01549 -0.02639 -0.00325
Al16 -0.01549 -0.02639 0.00325
K1 -0.01335 0.00000 -0.01809
K2 0.01335 0.00000 0.01809
Gd1 0.00931 0.00000 -0.15525
Gd2 -0.00931 0.00000 0.15525

strain zz -1%
stress -1.0894 -0.8933 -4.0338 0.0000 0.0006 0.0000
ε∞ 2.871549 2.956850 2.871367 0.000000 0.005294 0.000000
O1 0.03301 0.00000 -0.06500
O2 -0.03301 0.00000 0.06500
O3 -0.07855 0.00598 -0.10519
O4 0.02971 0.07702 0.01212
O5 0.07927 -0.03499 -0.13180
O6 -0.07927 -0.03499 0.13180
O7 -0.02971 0.07702 -0.01212
O8 0.07855 0.00598 0.10519
O9 0.07855 -0.00598 0.10519
O10 -0.02971 -0.07702 -0.01212
O11 -0.07927 0.03499 0.13180
O12 0.07927 0.03499 -0.13180
O13 0.02971 -0.07702 0.01212
O14 -0.07855 -0.00598 -0.10519
O15 0.03491 0.00000 0.01800
O16 -0.03491 0.00000 -0.01800
O17 -0.05627 -0.02231 -0.09579
O18 0.01321 0.03282 -0.02404
O19 0.06509 -0.00022 -0.05919
O20 -0.06509 -0.00022 0.05919
O21 -0.01321 0.03282 0.02404
O22 0.05627 -0.02231 0.09579
O23 0.05627 0.02231 0.09579
O24 -0.01321 -0.03282 0.02404
O25 -0.06509 0.00022 0.05919
O26 0.06509 0.00022 -0.05919
O27 0.01321 -0.03282 -0.02404
O28 -0.05627 0.02231 -0.09579
Al1 0.15760 0.03651 -0.00704
Al2 -0.15760 0.03651 0.00704
Al3 -0.15760 -0.03651 0.00704
Al4 0.15760 -0.03651 -0.00704
Al5 0.00172 -0.00563 0.06582
Al6 -0.00172 -0.00563 -0.06582
Al7 -0.00172 0.00563 -0.06582
Al8 0.00172 0.00563 0.06582
Al9 0.16505 0.08985 -0.06464
Al10 -0.16505 0.08985 0.06464
Al11 -0.16505 -0.08985 0.06464
Al12 0.16505 -0.08985 -0.06464
Al13 0.01728 -0.02788 -0.00207
Al14 -0.01728 -0.02788 0.00207
Al15 -0.01728 0.02788 0.00207
Al16 0.01728 0.02788 -0.00207
K1 0.01378 0.00000 0.01915
K2 -0.01378 0.00000 -0.01915
Gd1 -0.00847 0.00000 0.17043
Gd2 0.00847 0.00000 -0.17043

strain yz +2%
stress -0.0339 -0.0664 -0.0673 2.2682 0.0011 -0.0077
ε∞ 2.871627 2.954547 2.882914 0.008756 0.005612 -0.002103
O1 0.00192 -0.11278 0.00191
O2 -0.00192 0.11278 -0.00191
O3 0.09244 0.00526 -0.03443
O4 -0.01335 -0.02154 -0.17720
O5 -0.08300 -0.00051 0.03290
O6 -0.09045 0.00758 0.03199
O7 -0.02056 0.03767 -0.17591
O8 0.09819 0.00465 -0.03829
O9 -0.09244 -0.00526 0.03443
O10 0.01335 0.02154 0.17720
O11 0.08300 0.00051 -0.03290
O12 0.09045 -0.00758 -0.03199
O13 0.02056 -0.03767 0.17591
O14 -0.09819 -0.00465 0.03829
O15 0.00255 0.09648 0.00128
O16 -0.00255 -0.09648 -0.00128
O17 0.08153 0.02443 0.00984
O18 -0.00472 -0.00435 -0.12936
O19 -0.08813 0.07682 -0.01135
O20 -0.09318 -0.06924 -0.01984
O21 -0.01101 0.01921 -0.12817
O22 0.08595 -0.01779 0.00685
O23 -0.08153 -0.02443 -0.00984
O24 0.00472 0.00435 0.12936
O25 0.08813 -0.07682 0.01135
O26 0.09318 0.06924 0.01984
O27 0.01101 -0.01921 0.12817
O28 -0.08595 0.01779 -0.00685
Al1 0.00347 0.07405 -0.09447
Al2 -0.00161 -0.07766 -0.09172
Al3 -0.00347 -0.07405 0.09447
Al4 0.00161 0.07766 0.09172
Al5 0.03807 -0.01886 0.01772
Al6 0.03796 0.01831 0.01563
Al7 -0.03807 0.01886 -0.01772
Al8 -0.03796 -0.01831 -0.01563
Al9 0.01026 -0.04412 -0.16207
Al10 0.00163 0.04129 -0.15772
Al11 -0.01026 0.04412 0.16207
Al12 -0.00163 -0.04129 0.15772
Al13 -0.01259 0.02536 0.08710
Al14 -0.01377 -0.02514 0.09197
Al15 0.01259 -0.02536 -0.08710
Al16 0.01377 0.02514 -0.09197
K1 0.00232 0.00742 0.00116
K2 -0.00232 -0.00742 -0.00116
Gd1 0.00338 -0.02724 0.00174
Gd2 -0.00338 0.02724 -0.00174

strain yz -2%
stress -0.0339 -0.0664 -0.0673 -2.2682 0.0011 0.0077
ε∞ 2.871627 2.954547 2.882914 -0.008756 0.005612 0.002103
O1 0.00192 0.11278 0.00191
O2 -0.00192 -0.11278 -0.00191
O3 -0.09819 0.00465 0.03829
O4 0.02056 0.03767 0.17591
O5 0.09045 0.00758 -0.03199
O6 0.08300 -0.00051 -0.03290
O7 0.01335 -0.02154 0.17720
O8 -0.09244 0.00526 0.03443
O9 0.09819 -0.00465 -0.03829
O10 -0.02056 -0.03767 -0.17591
O11 -0.09045 -0.00758 0.03199
O12 -0.08300 0.00051 0.03290
O13 -0.01335 0.02154 -0.17720
O14 0.09244 -0.00526 -0.03443
O15 0.00255 -0.09648 0.00128
O16 -0.00255 0.09648 -0.00128
O17 -0.08595 -0.01779 -0.00685
O18 0.01101 0.01921 0.12817
O19 0.09318 -0.06924 0.01984
O20 0.08813 0.07682 0.01135
O21 0.00472 -0.00435 0.12936
O22 -0.08153 0.02443 -0.00984
O23 0.08595 0.01779 0.00685
O24 -0.01101 -0.01921 -0.12817
O25 -0.09318 0.06924 -0.01984
O26 -0.08813 -0.07682 -0.01135
O27 -0.00472 0.00435 -0.12936
O28 0.08153 -0.02443 0.00984
Al1 0.00161 -0.07766 0.09172
Al2 -0.00347 0.07405 0.09447
Al3 -0.00161 0.07766 -0.09172
Al4 0.00347 -0.07405 -0.09447
Al5 -0.03796 0.01831 -0.01563
Al6 -0.03807 -0.01886 -0.01772
Al7 0.03796 -0.01831 0.01563
Al8 0.03807 0.01886 0.01772
Al9 -0.00163 0.04129 0.15772
Al10 -0.01026 -0.04412 0.16207
Al11 0.00163 -0.04129 -0.15772
Al12 0.01026 0.04412 -0.16207
Al13 0.01377 -0.02514 -0.09197
Al14 0.01259 0.02536 -0.08710
Al15 -0.01377 0.02514 0.09197
Al16 -0.01259 -0.02536 0.08710
K1 0.00232 -0.00742 0.00116
K2 -0.00232 0.00742 -0.00116
Gd1 0.00338 0.02724 0.00174
Gd2 -0.00338 -0.02724 -0.00174

strain xz +2%
stress -0.0782 -0.0211 -0.0525 0.0000 2.7168 0.0000
ε∞ 2.871150 2.955386 2.883861 0.000000 0.016690 0.000000
O1 0.02072 0.00000 -0.06955
O2 -0.02072 0.00000 0.06955
O3 0.07122 0.09186 0.16793
O4 -0.00936 -0.01750 -0.03082
O5 0.07519 -0.07935 -0.13972
O6 -0.07519 -0.07935 0.13972
O7 0.00936 -0.01750 0.03082
O8 -0.07122 0.09186 -0.16793
O9 -0.07122 -0.09186 -0.16793
O10 0.00936 0.01750 0.03082
O11 -0.07519 0.07935 0.13972
O12 0.07519 0.07935 -0.13972
O13 -0.00936 0.01750 -0.03082
O14 0.07122 -0.09186 0.16793
O15 0.07734 0.00000 -0.05327
O16 -0.07734 0.00000 0.05327
O17 0.07979 0.06938 0.10167
O18 0.02130 0.00743 -0.00458
O19 0.06491 -0.07667 -0.15349
O20 -0.06491 -0.07667 0.15349
O21 -0.02130 0.00743 0.00458
O22 -0.07979 0.06938 -0.10167
O23 -0.07979 -0.06938 -0.10167
O24 -0.02130 -0.00743 0.00458
O25 -0.06491 0.07667 0.15349
O26 0.06491 0.07667 -0.15349
O27 0.02130 -0.00743 -0.00458
O28 0.07979 -0.06938 0.10167
Al1 -0.06577 0.00793 -0.29195
Al2 0.06577 0.00793 0.29195
Al3 0.06577 -0.00793 0.29195
Al4 -0.06577 -0.00793 -0.29195
Al5 0.04425 0.02695 -0.00494
Al6 -0.04425 0.02695 0.00494
Al7 -0.04425 -0.02695 0.00494
Al8 0.04425 -0.02695 -0.00494
Al9 -0.05043 0.01220 -0.32482
Al10 0.05043 0.01220 0.32482
Al11 0.05043 -0.01220 0.32482
Al12 -0.05043 -0.01220 -0.32482
Al13 0.07024 -0.02763 -0.03501
Al14 -0.07024 -0.02763 0.03501
Al15 -0.07024 0.02763 0.03501
Al16 0.07024 0.02763 -0.03501
K1 0.06645 0.00000 -0.02631
K2 -0.06645 0.00000 0.02631
Gd1 0.05907 0.00000 0.00473
Gd2 -0.05907 0.00000 -0.00473

strain xz -2%
stress -0.1058 -0.0331 -0.0574 0.0000 -2.7182 0.0000
ε∞ 2.871143 2.955379 2.882910 0.000000 -0.005414 0.000000
O1 -0.02336 0.00000 0.07475
O2 0.02336 0.00000 -0.07475
O3 -0.08325 -0.09421 -0.17915
O4 0.01929 0.02442 0.03115
O5 -0.06325 0.07440 0.12701
O6 0.06325 0.07440 -0.12701
O7 -0.01929 0.02442 -0.03115
O8 0.08325 -0.09421 0.17915
O9 0.08325 0.09421 0.17915
O10 -0.01929 -0.02442 -0.03115
O11 0.06325 -0.07440 -0.12701
O12 -0.06325 -0.07440 0.12701
O13 0.01929 -0.02442 0.03115
O14 -0.08325 0.09421 -0.17915
O15 -0.07664 0.00000 0.05943
O16 0.07664 0.00000 -0.05943
O17 -0.09077 -0.07423 -0.11826
O18 -0.00836 -0.00164 0.00483
O19 -0.05312 0.07326 0.14030
O20 0.05312 0.07326 -0.14030
O21 0.00836 -0.00164 -0.00483
O22 0.09077 -0.07423 0.11826
O23 0.09077 0.07423 0.11826
O24 0.00836 0.00164 -0.00483
O25 0.05312 -0.07326 -0.14030
O26 -0.05312 -0.07326 0.14030
O27 -0.00836 0.00164 0.00483
O28 -0.09077 0.07423 -0.11826
Al1 0.08494 0.00364 0.29402
Al2 -0.08494 0.00364 -0.29402
Al3 -0.08494 -0.00364 -0.29402
Al4 0.08494 -0.00364 0.29402
Al5 -0.04299 -0.02770 0.00501
Al6 0.04299 -0.02770 -0.00501
Al7 0.04299 0.02770 -0.00501
Al8 -0.04299 0.02770 0.00501
Al9 0.07400 -0.00141 0.32709
Al10 -0.07400 -0.00141 -0.32709
Al11 -0.07400 0.00141 -0.32709
Al12 0.07400 0.00141 0.32709
Al13 -0.06792 0.02576 0.02708
Al14 0.06792 0.02576 -0.02708
Al15 0.06792 -0.02576 -0.02708
Al16 -0.06792 -0.02576 0.02708
K1 -0.06469 0.00000 0.02268
K2 0.06469 0.00000 -0.02268
Gd1 -0.05866 0.00000 -0.01219
Gd2 0.05866 0.00000 0.01219

strain xy +2%
stress -0.0746 -0.0602 -0.0281 -0.0077 0.0033 2.2481
ε∞ 2.870997 2.954283 2.883329 0.001328 0.005630 0.008501
O1 -0.00268 -0.09150 0.00203
O2 0.00268 0.09150 -0.00203
O3 -0.09157 -0.01400 0.10742
O4 0.04922 -0.00587 -0.02062
O5 -0.12798 0.02278 -0.08123
O6 -0.12064 -0.00718 -0.08221
O7 0.05305 0.00990 -0.02146
O8 -0.09958 0.02662 0.10586
O9 0.09157 0.01400 -0.10742
O10 -0.04922 0.00587 0.02062
O11 0.12798 -0.02278 0.08123
O12 0.12064 0.00718 0.08221
O13 -0.05305 -0.00990 0.02146
O14 0.09958 -0.02662 -0.10586
O15 -0.00319 0.01807 0.00225
O16 0.00319 -0.01807 -0.00225
O17 -0.08918 0.09177 0.08055
O18 0.04127 0.07535 0.00824
O19 -0.08383 -0.02369 -0.08145
O20 -0.07931 0.03511 -0.08423
O21 0.04048 -0.07251 0.00972
O22 -0.09939 -0.07780 0.08216
O23 0.08918 -0.09177 -0.08055
O24 -0.04127 -0.07535 -0.00824
O25 0.08383 0.02369 0.08145
O26 0.07931 -0.03511 0.08423
O27 -0.04048 0.07251 -0.00972
O28 0.09939 0.07780 -0.08216
Al1 -0.20137 0.05896 0.00074
Al2 -0.19018 -0.05738 -0.00273
Al3 0.20137 -0.05896 -0.00074
Al4 0.19018 0.05738 0.00273
Al5 0.02606 -0.00624 0.00892
Al6 0.02462 0.00520 0.00723
Al7 -0.02606 0.00624 -0.00892
Al8 -0.02462 -0.00520 -0.00723
Al9 -0.09061 -0.04409 0.01039
Al10 -0.08816 0.04506 0.00645
Al11 0.09061 0.04409 -0.01039
Al12 0.08816 -0.04506 -0.00645
Al13 0.06434 -0.00236 -0.03722
Al14 0.06605 0.00578 -0.03538
Al15 -0.06434 0.00236 0.03722
Al16 -0.06605 -0.00578 0.03538
K1 -0.00288 0.00749 -0.00205
K2 0.00288 -0.00749 0.00205
Gd1 -0.00187 -0.00599 -0.00413
Gd2 0.00187 0.00599 0.00413

strain xy -2%
stress -0.0746 -0.0602 -0.0281 0.0077 0.0033 -2.2481
ε∞ 2.870997 2.954283 2.883329 -0.001328 0.005630 -0.008501
O1 -0.00268 0.09150 0.00203
O2 0.00268 -0.09150 -0.00203
O3 0.09958 0.02662 -0.10586
O4 -0.05305 0.00990 0.02146
O5 0.12064 -0.00718 0.08221
O6 0.12798 0.02278 0.08123
O7 -0.04922 -0.00587 0.02062
O8 0.09157 -0.01400 -0.10742
O9 -0.09958 -0.02662 0.10586
O10 0.05305 -0.00990 -0.02146
O11 -0.12064 0.00718 -0.08221
O12 -0.12798 -0.02278 -0.08123
O13 0.04922 0.00587 -0.02062
O14 -0.09157 0.01400 0.10742
O15 -0.00319 -0.01807 0.00225
O16 0.00319 0.01807 -0.00225
O17 0.09939 -0.07780 -0.08216
O18 -0.04048 -0.07251 -0.00972
O19 0.07931 0.03511 0.08423
O20 0.08383 -0.02369 0.08145
O21 -0.04127 0.07535 -0.00824
O22 0.08918 0.09177 -0.08055
O23 -0.09939 0.07780 0.08216
O24 0.04048 0.07251 0.00972
O25 -0.07931 -0.03511 -0.08423
O26 -0.08383 0.02369 -0.08145
O27 0.04127 -0.07535 0.00824
O28 -0.08918 -0.09177 0.08055
Al1 0.19018 -0.05738 0.00273
Al2 0.20137 0.05896 -0.00074
Al3 -0.19018 0.05738 -0.00273
Al4 -0.20137 -0.05896 0.00074
Al5 -0.02462 0.00520 -0.00723
Al6 -0.02606 -0.00624 -0.00892
Al7 0.02462 -0.00520 0.00723
Al8 0.02606 0.00624 0.00892
Al9 0.08816 0.04506 -0.00645
Al10 0.09061 -0.04409 -0.01039
Al11 -0.08816 -0.04506 0.00645
Al12 -0.09061 0.04409 0.01039
Al13 -0.06605 0.00578 0.03538
Al14 -0.06434 -0.00236 0.03722
Al15 0.06605 -0.00578 -0.03538
Al16 0.06434 0.00236 -0.03722
K1 -0.00288 -0.00749 -0.00205
K2 0.00288 0.00749 0.00205
Gd1 -0.00187 0.00599 -0.00413
Gd2 0.00187 -0.00599 0.00413
```

For the strain xx, ε∞ xx has the slope (2.882615 − 2.860827)/0.02 = 1.0894. The slope of the inverse is −ε∞⁻¹ (slope) ε∞⁻¹. Here and for the indices, ε∞ is the unstrained one of the permittivity's run, from a mesh of 4×3×2, whose xx, yy, zz, yz, xz and xy are 2.8748, 2.9644, 2.8855, 0.0000, 0.0056, 0.0000. With the light's pairs xx, yy, zz, yz, xz and xy as rows and the strains as columns, and averaged over the symmetry, p with the atoms held is:

```
-0.132   0.029  -0.001   0.000   0.000   0.000
 0.032  -0.081   0.019   0.000   0.000   0.000
 0.009   0.031  -0.144   0.000  -0.003   0.000
 0.000   0.000   0.000  -0.051   0.000  -0.008
 0.003  -0.001  -0.004   0.000  -0.067   0.000
 0.000   0.000   0.000   0.012   0.000  -0.050
```

The strain's forces shift the atoms by the inverse of the force constants times those forces, and the Raman tensors turn the shifts into a further change of ε∞, 4π/V times their product. That adds:

```
 0.040   0.047   0.030   0.000  -0.010   0.000
 0.020  -0.020   0.040   0.000  -0.004   0.000
 0.020   0.036   0.034   0.000   0.009   0.000
 0.000   0.000   0.000   0.012   0.000  -0.004
 0.002  -0.011  -0.033   0.000   0.034   0.000
 0.000   0.000   0.000  -0.003   0.000   0.014
```

So the whole tensor is:

```
-0.092   0.076   0.029   0.000  -0.010   0.000
 0.052  -0.100   0.059   0.000  -0.004   0.000
 0.029   0.067  -0.109   0.000   0.007   0.000
 0.000   0.000   0.000  -0.039   0.000  -0.012
 0.005  -0.011  -0.037   0.000  -0.033   0.000
 0.000   0.000   0.000   0.010   0.000  -0.036
```

The strain zz was repeated from a mesh of 5×3×2, which returned these values of ε∞ for its two senses:

```
2.875592 2.963129 2.897656 0.000000 0.005946 0.000000
2.875284 2.966190 2.873841 0.000000 0.005259 0.000000
```

Its largest entry is p₃₃ = -0.109. The entries with the atoms held miss the crystal's symmetry by up to 0.0000, the tests of the frequencies move the ions' part by up to 0.0020, and an error of 1% in every Raman tensor, half of the largest change that the finer mesh made in a tensor's square, by up to 0.0004. That repeat moves its column by up to 0.0011. In quadrature, and rounded up, that is ±0.003. The cutoff and the size of the strains weren't tested.

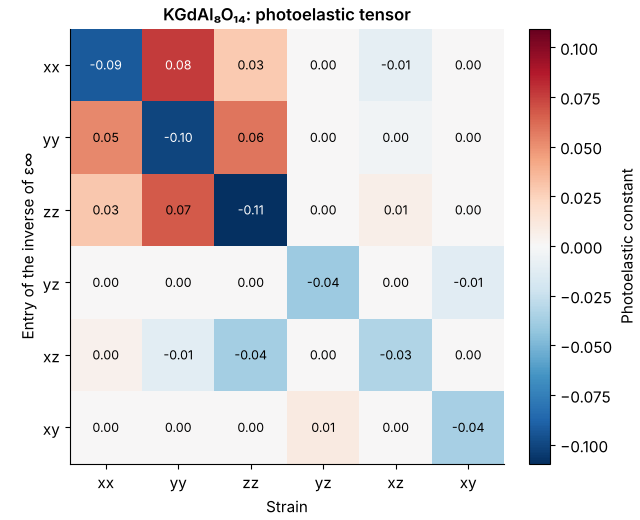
The photoelastic constants of polymorph F1 of KGdAl8O14, with the atoms free: the change of each entry of the inverse of ε∞ for each strain.

The same stresses and forces give the elastic constants in GPa, with the atoms free:

```
311.9   81.5  127.3    0.0   -0.5    0.0
 81.5  314.1   79.9    0.0    1.5    0.0
127.3   79.9  313.7    0.0    4.5    0.0
  0.0    0.0    0.0   80.6    0.0    0.7
 -0.5    1.5    4.5    0.0   90.3    0.0
  0.0    0.0    0.0    0.7    0.0   74.7
```

Their inverse gives the strains for a pressure of 1 GPa as -0.1862, -0.2226, -0.1867, 0.0000, 0.0120, 0.0000%. Through p, ε∞ then changes by 0.00043, -0.00014 and -0.00002 along x, y and z, and over 2n that is 0.00013, -0.00004 and -0.00001 in the index for each GPa.

Sound bends light in proportion to n⁶p²/ρv³. The density ρ is 4008 kg/m³, and the speed v of a compression along each axis, taken as √(C/ρ) with that axis's own constant, is 8822, 8853 and 8847 m/s. With the light's polarisation as rows and the sound's direction as columns, the figures in 10⁻¹⁵ s³/kg are:

```
0.07  0.05  0.01
0.03  0.09  0.03
0.01  0.04  0.10
```

That leaves out the coupling to shear waves along an axis of low symmetry.

The error bars are numerical, and rounded up. They leave out the functional's own error, which is usually the larger, and all effects of temperature.

```
Our DFT code, r²SCAN+rVV10+U with spin, the stress and forces of a strained cell: 48 atoms (P2_1/m at rest), 6×3×2 k-points, 500 eV, 8 s (median of 12 runs) on one NVIDIA GB200 GPU
Our DFT code, HSE06 with spin, ε∞ of a strained cell: 48 atoms (P2_1/m at rest), 3×2×1 k-points, 500 eV, 42 s (median of 12 runs) on one NVIDIA GB200 GPU
Our DFT code, HSE06 with spin, ε∞ of a strained cell, from a finer mesh: 48 atoms (P2_1/m at rest), 5×3×2 k-points, 500 eV, 161 s (median of 2 runs) on one NVIDIA GB200 GPU
```
